# The vibrations of Si3SnGeO9

The nominal charges in Si3SnGeO9 are Si +4, Sn +2, Ge +4 and O -2. These are the harmonic vibrations of its low states, in a learned interatomic potential.

## S1, at 0.0 meV/atom

Harmonic phonons, in a supercell of 112 atoms: the mean frequency is 14.91 THz and the highest 36.79 THz.
This small supercell only interpolates most wave vectors, so imaginary modes in it are weak evidence of instability. They came out at q = (0, 0.5, 0.5), 1.87i THz (its cell is too large to follow); q = (0, 0.5, 0), 1.70i THz (its cell is too large to follow); q = (0.5, 0.5, 0.5), 0.86i THz (its cell is too large to follow); q = (0.5, 0, 0), 0.60i THz (its cell is too large to follow).
On the mesh, 1.2% of the modes came out below 0.3i THz. Imaginary modes count as real in what follows.
The zero-point energy is 92.6 meV/atom. The vibrational free energy is 66.0 meV/atom at 300 K and -121.2 at 900 K, with entropies of 2.12 and 4.79 k per atom.

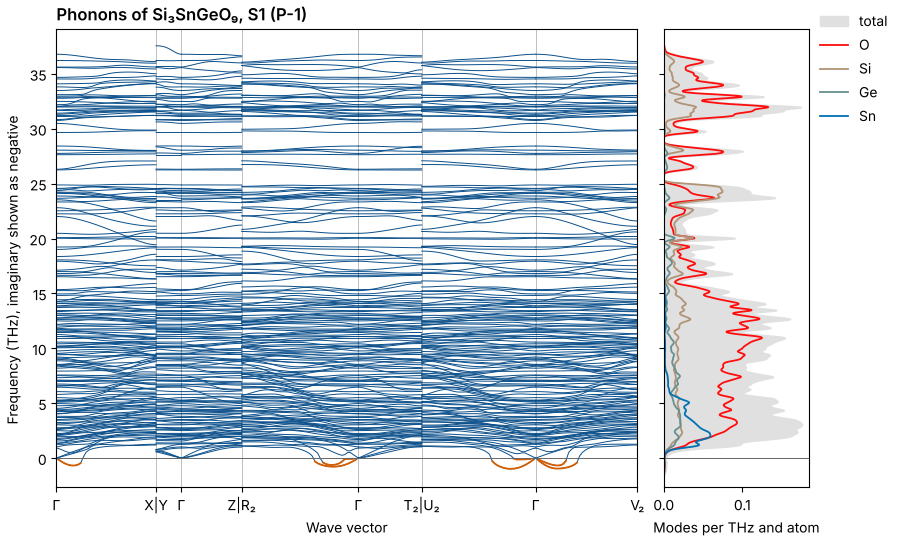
The phonon dispersion of S1, the lowest state, and its density of states by element, from finite displacements in a supercell of 896 atoms in the learned potential, with no splitting of longitudinal and transverse optical modes at Γ. A branch dips to 0.98i THz, but only where it is interpolated: at the wave vectors that the supercell holds, none is imaginary. The search's smaller supercell had given 1.87i THz at q = (0, 0.5, 0.5), which this one doesn't bear out. The top tenth of the frequency range, which ends near 37.5 THz, is 79% O and 21% Si by kinetic energy, and the lowest 15% of the modes are 45% O and 31% Sn.

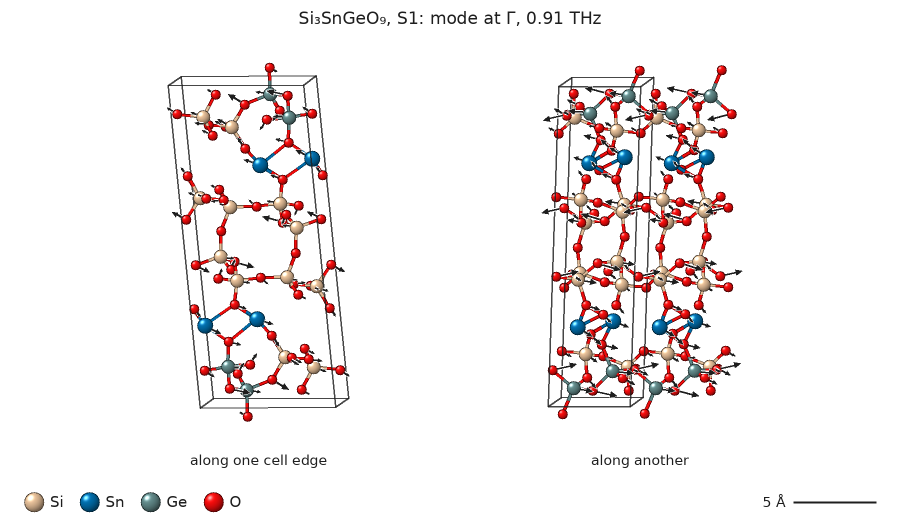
The lowest optical mode at Γ, in S1: 0.91 THz (30 cm⁻¹). By kinetic energy it is 36% O, 28% Sn, 24% Ge and 12% Si. The arrows give the atoms' displacements, much enlarged and seen along two edges of the cell. Those under 15% of the largest are left out.

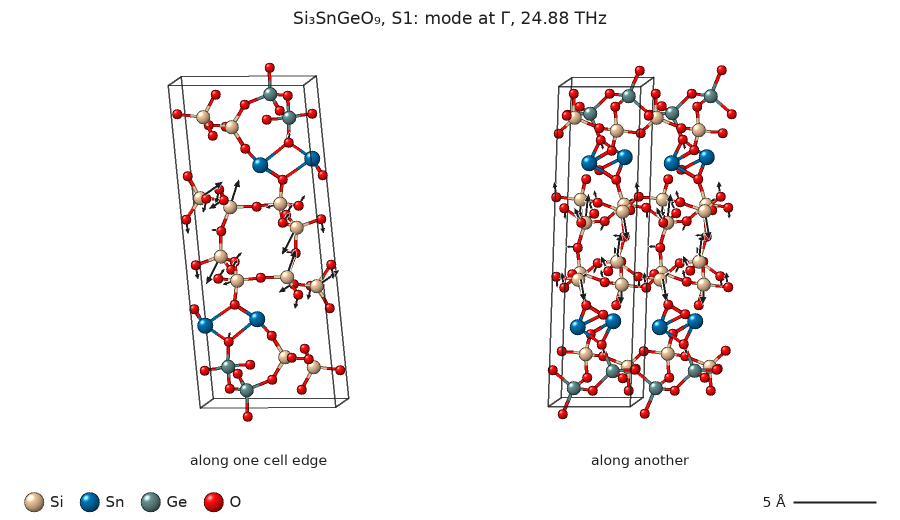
The mode at Γ in which Si carries most of the motion, in S1: 24.88 THz (830 cm⁻¹). By kinetic energy it is 80% Si and 20% O. The arrows give the atoms' displacements, much enlarged and seen along two edges of the cell. Those under 15% of the largest are left out.

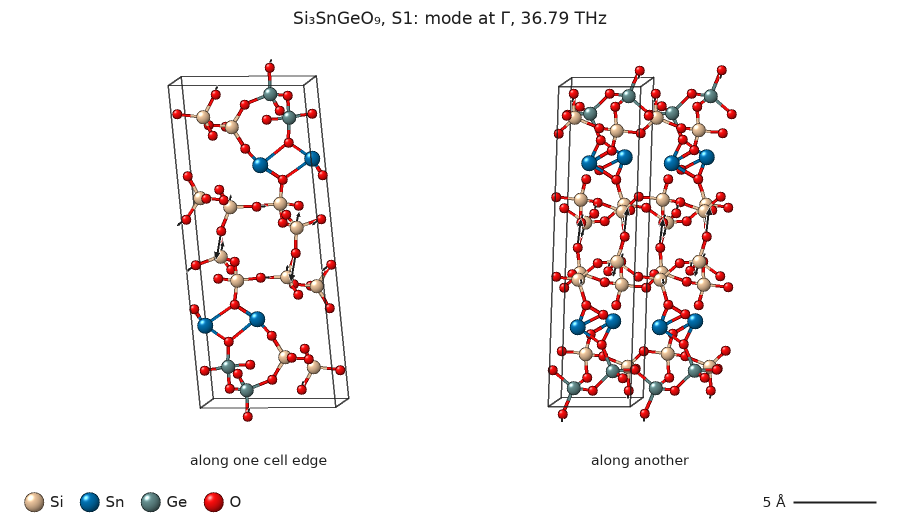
The highest mode at Γ, in S1: 36.79 THz (1227 cm⁻¹). By kinetic energy it is 74% O and 26% Si. The arrows give the atoms' displacements, much enlarged and seen along two edges of the cell. Those under 15% of the largest are left out.

## S44, at +1.0 meV/atom

Harmonic phonons, in a supercell of 112 atoms: the mean frequency is 14.90 THz and the highest 35.72 THz.
This small supercell only interpolates most wave vectors, so imaginary modes in it are weak evidence of instability. They came out at q = (0, 0.5, 0), 1.65i THz (its cell is too large to follow); q = (0, 0.5, 0.5), 1.25i THz (its cell is too large to follow); q = (0, 0, 0.5), 0.63i THz (its cell is too large to follow).
On the mesh, 0.5% of the modes came out below 0.3i THz. Imaginary modes count as real in what follows.
The zero-point energy is 92.5 meV/atom. The vibrational free energy is 65.4 meV/atom at 300 K and -122.8 at 900 K, with entropies of 2.14 and 4.81 k per atom.

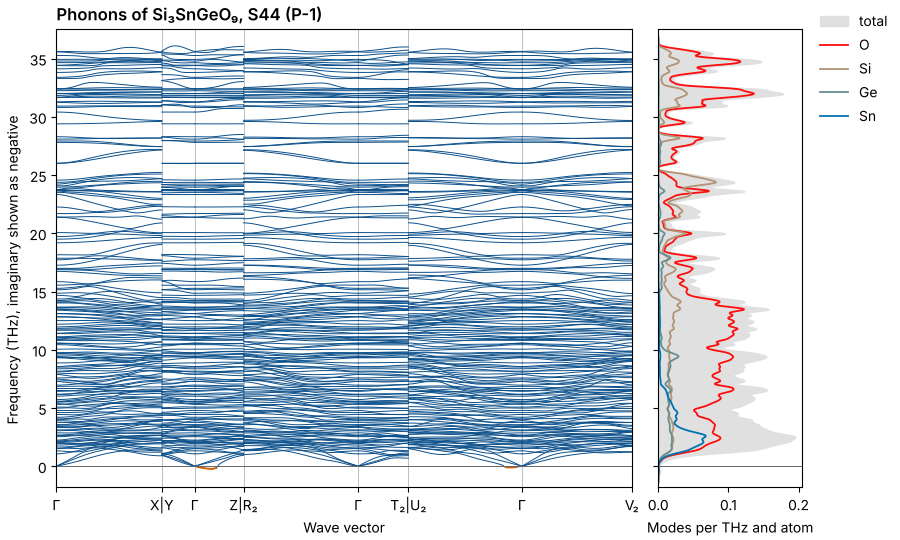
The phonon dispersion of S44, at +1.0 meV/atom, and its density of states by element, from finite displacements in a supercell of 896 atoms in the learned potential, with no splitting of longitudinal and transverse optical modes at Γ. A branch dips to 0.22i THz, but only where it is interpolated: at the wave vectors that the supercell holds, none is imaginary. The search's smaller supercell had given 1.65i THz at q = (0, 0.5, 0), which this one doesn't bear out. The top tenth of the frequency range, which ends near 36.1 THz, is 79% O and 21% Si by kinetic energy, and the lowest 15% of the modes are 46% O and 30% Sn.
